# Raman spectra of a single crystal: Ba2AuF7, polymorph S1

The nominal charges in Ba2AuF7 are Ba +2, Au +3 and F -1.

The modes are from r²SCAN+rVV10, and the response to a field from r²SCAN, in our DFT code.

A single crystal shows a mode's Raman tensor entry by entry. With the laser polarised along i and the analyser along j, a line's area goes as the square of the entry ij, summed over a degenerate mode's partners, times (ν₀ − ν)⁴ (n + 1)/ν, as in a powder. So turning the crystal sorts the lines by symmetry. The tensors are those calculated for the Raman spectrum, in the Cartesian axes of the relaxed cell, and are printed in its log.

The largest area is that of the mode at 572 cm⁻¹ (Ag) in the geometry yy, where the squared entry is 15.6008 Å⁴/amu. With that as 100, at 532 nm and 300 K, the areas are:

| cm⁻¹ | Symmetry | xx | yy | zz | yz | xz | xy |
| --- | --- | --- | --- | --- | --- | --- | --- |
| 52.7 | Bg | 0.0 | 0.0 | 0.0 | 0.0 | 0.0 | 1.5 |
| 58.6 | Ag | 0.9 | 0.3 | 0.3 | 0.0 | 2.1 | 0.0 |
| 71.0 | Bg | 0.0 | 0.0 | 0.0 | 0.0 | 0.0 | 0.8 |
| 75.2 | Ag | 0.1 | 0.8 | 4.7 | 0.0 | 0.8 | 0.0 |
| 86.8 | Bg | 0.0 | 0.0 | 0.0 | 1.1 | 0.0 | 0.0 |
| 86.8 | Ag | 2.2 | 0.1 | 3.6 | 0.0 | 0.1 | 0.0 |
| 97.6 | Ag | 0.5 | 0.0 | 0.1 | 0.0 | 0.2 | 0.0 |
| 107.2 | Bg | 0.0 | 0.0 | 0.0 | 0.0 | 0.0 | 0.2 |
| 135.2 | Bg | 0.0 | 0.0 | 0.0 | 0.2 | 0.0 | 7.7 |
| 138.4 | Ag | 0.6 | 6.0 | 21.8 | 0.0 | 0.3 | 0.0 |
| 155.3 | Ag | 1.7 | 0.6 | 1.4 | 0.0 | 0.3 | 0.0 |
| 156.2 | Bg | 0.0 | 0.0 | 0.0 | 0.9 | 0.0 | 1.9 |
| 168.4 | Bg | 0.0 | 0.0 | 0.0 | 25.8 | 0.0 | 12.4 |
| 179.6 | Ag | 21.3 | 5.9 | 20.5 | 0.0 | 2.4 | 0.0 |
| 197.8 | Bg | 0.0 | 0.0 | 0.0 | 6.3 | 0.0 | 0.5 |
| 218.1 | Ag | 3.6 | 0.6 | 0.2 | 0.0 | 0.4 | 0.0 |
| 233.4 | Ag | 4.7 | 5.3 | 0.0 | 0.0 | 0.0 | 0.0 |
| 234.2 | Bg | 0.0 | 0.0 | 0.0 | 0.6 | 0.0 | 0.4 |
| 244.3 | Ag | 16.0 | 6.7 | 3.1 | 0.0 | 11.9 | 0.0 |
| 255.8 | Ag | 5.9 | 6.6 | 2.4 | 0.0 | 3.5 | 0.0 |
| 256.4 | Bg | 0.0 | 0.0 | 0.0 | 0.2 | 0.0 | 2.3 |
| 258.6 | Ag | 6.0 | 0.3 | 2.1 | 0.0 | 1.0 | 0.0 |
| 259.4 | Bg | 0.0 | 0.0 | 0.0 | 0.3 | 0.0 | 3.8 |
| 284.4 | Ag | 0.5 | 1.7 | 1.0 | 0.0 | 2.1 | 0.0 |
| 289.3 | Ag | 0.0 | 0.4 | 0.0 | 0.0 | 0.0 | 0.0 |
| 348.8 | Ag | 0.3 | 0.0 | 0.3 | 0.0 | 1.2 | 0.0 |
| 541.7 | Bg | 0.0 | 0.0 | 0.0 | 8.6 | 0.0 | 15.3 |
| 572.0 | Ag | 76.1 | 100.0 | 40.2 | 0.0 | 16.7 | 0.0 |
| 583.2 | Bg | 0.0 | 0.0 | 0.0 | 1.6 | 0.0 | 2.2 |
| 598.2 | Ag | 15.1 | 21.1 | 7.7 | 0.0 | 4.1 | 0.0 |

The Raman tensors are static ones, which hold for a laser well below the crystal's electronic transitions. On its k-mesh, r²SCAN+rVV10 gives a gap of 2.29 eV and a smallest direct gap of 2.58 eV. The r²SCAN run for the field gives a gap of 2.28 eV on its own mesh. HSE06 gives 3.92 eV, on the mesh of its run in a field. The laser's 2.33 eV lies within the range of these gaps, so the light may be absorbed, and the scattering may be resonant or nearly so.

These gaps are only a guide to where absorption starts, since semilocal functionals tend to make gaps too small, a k-mesh can miss the band edges, and excitons are left out. The modes' frequencies and symmetries don't depend on the laser, but the strengths are those of scattering far from resonance, and a spectrum measured with this laser may have different ones.

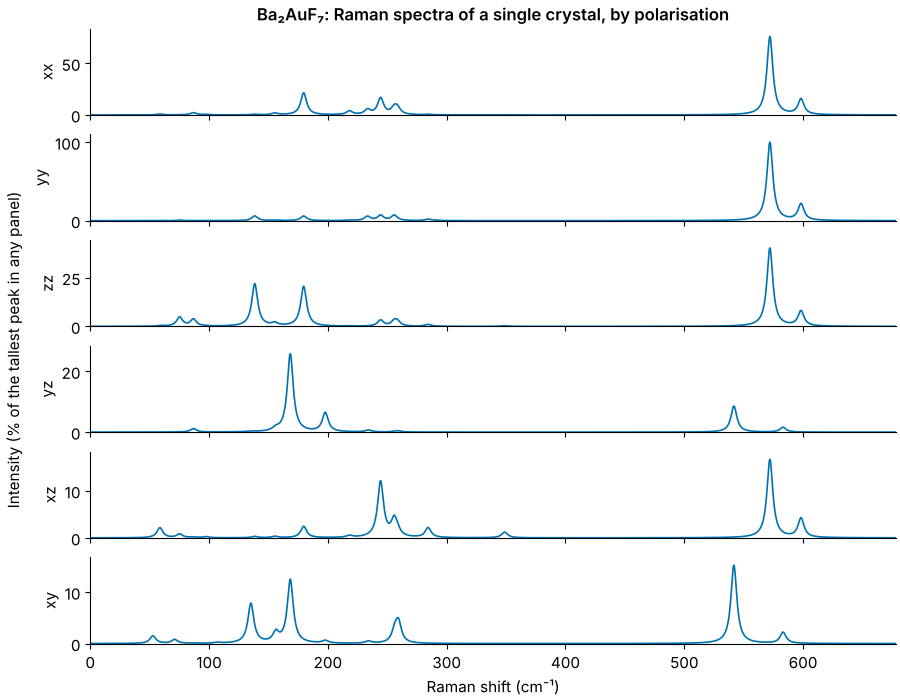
The Raman spectra of a single crystal of polymorph S1 of Ba2AuF7 at 532 nm and 300 K, with resonance left out. Each panel's two letters are the Cartesian axes along which the incoming and the scattered light are polarised, and each has its own scale. Lines are drawn 6 cm⁻¹ wide.
